# Powder patterns and thermal motion: TaTlRuO5, polymorph S9

DFT here is VASP in r²SCAN+rVV10.

The nominal charges in TaTlRuO5 are Ta +5, Tl +1, Ru +4 and O -2.

The phonons here are calculated in the learned interatomic potential that was used for the structure search.

A powder pattern is how a laboratory would recognise the phase. The lines' places follow from the cell by Bragg's law, λ = 2d sin θ, and their strengths from the structure factor F = Σ f·exp(−2π² g·U·g)·exp(2πi g·r), summed over the atoms. Here g is the reciprocal vector of length 1/d, r an atom's place, U its tensor of mean square displacements, and f its scattering strength. For X-rays f starts at the atomic number and falls with sin θ/λ, and for neutrons it's a fixed length, which doesn't grow with the atomic number. Both come from standard tables for neutral, natural atoms. The wavelength is set to λ = 1.5406 Å (copper Kα₁) throughout.

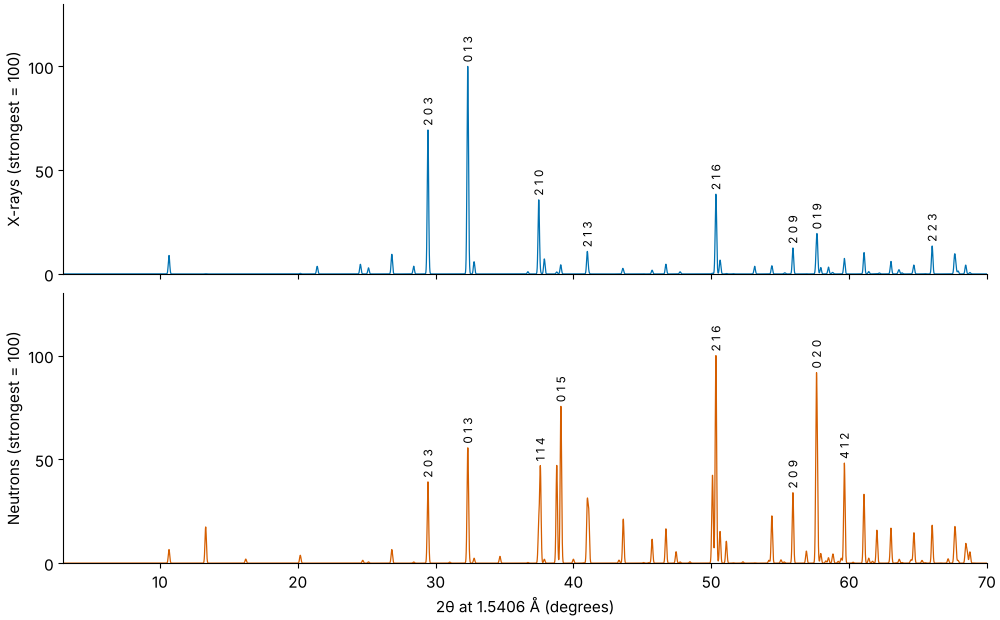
The calculated powder pattern of S9, for X-rays (top) and neutrons (bottom). Lines are given a full width of 0.12°, and some strong peaks are labelled, in the conventional cell of S9, by the reflection that adds the most at their top.

## Polymorph S9

DFT's static cell, in Pnma, has a = 7.219, b = 3.192 and c = 16.511 Å, with α = 90.0°, β = 90.0° and γ = 90.0°. The thermal strain comes from the learned potential's phonons in twelve strained cells. To first order it is the elastic compliance times Σ E·γ/V, where E is a mode's energy with its zero-point part, γ its Grüneisen tensor and V the volume. At 300 K that gives 0.39%, 0.15% and 0.45% along a, b and c. The cell then has a = 7.247, b = 3.196 and c = 16.586 Å, with α = 90.0°, β = 90.0° and γ = 90.0°, which is 1.0% larger in volume. The fractional coordinates are left as DFT's.

### Thermal motion

An atom of mass m has U = Σ E·e·e*/(m·ω²), averaged over the mesh's wave vectors and summed over the branches, where E is a mode's energy with its zero-point part and e the atom's part of its eigenvector. These come from the learned potential's harmonic phonons, on a mesh of 18×8×4. A finite mesh misses a little of the longest waves' motion. At 300 K the distinct sites have the following, in Å², with B = 8π²U for the mean.

| Element and Wyckoff letter | x | y | z | Least U | Middle | Greatest | Mean U | B |
| --- | --- | --- | --- | --- | --- | --- | --- | --- |
| O c | 0.5960 | 0.2500 | 0.0443 | 0.0041 | 0.0049 | 0.0049 | 0.0046 | 0.37 |
| O c | 0.2315 | 0.7500 | 0.1830 | 0.0035 | 0.0038 | 0.0063 | 0.0046 | 0.36 |
| O c | 0.0991 | 0.7500 | 0.3265 | 0.0036 | 0.0044 | 0.0061 | 0.0047 | 0.37 |
| O c | 0.4158 | 0.2500 | 0.2914 | 0.0035 | 0.0066 | 0.0087 | 0.0063 | 0.49 |
| O c | 0.7633 | 0.2500 | 0.4297 | 0.0037 | 0.0047 | 0.0060 | 0.0048 | 0.38 |
| Ru c | 0.1645 | 0.2500 | 0.2516 | 0.0024 | 0.0026 | 0.0028 | 0.0026 | 0.20 |
| Ta c | 0.4154 | 0.7500 | 0.0833 | 0.0024 | 0.0026 | 0.0033 | 0.0028 | 0.22 |
| Tl c | 0.4149 | 0.7500 | 0.4141 | 0.0083 | 0.0097 | 0.0105 | 0.0095 | 0.75 |

| T (K) | Mean U of O | Mean U of Ru | Mean U of Ta | Mean U of Tl |
| --- | --- | --- | --- | --- |
| 0 | 0.0027 | 0.0008 | 0.0007 | 0.0013 |
| 100 | 0.0030 | 0.0012 | 0.0011 | 0.0033 |
| 200 | 0.0039 | 0.0018 | 0.0019 | 0.0064 |
| 300 | 0.0050 | 0.0026 | 0.0028 | 0.0095 |
| 400 | 0.0062 | 0.0034 | 0.0037 | 0.0126 |
| 600 | 0.0088 | 0.0050 | 0.0055 | 0.0189 |
| 900 | 0.0129 | 0.0074 | 0.0082 | 0.0283 |

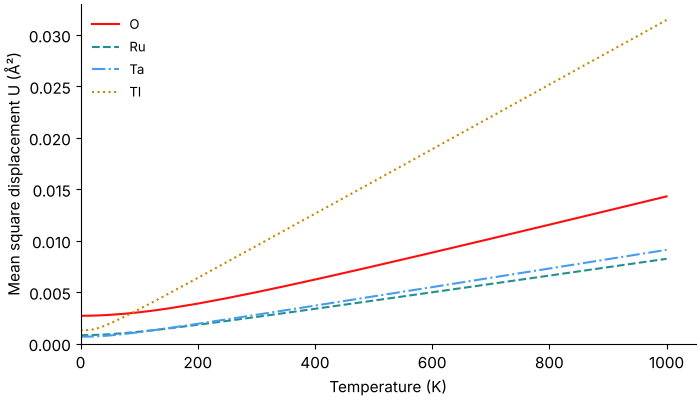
The harmonic mean square displacement along one direction in S9, averaged over directions and over each element's atoms. What remains at 0 K is zero-point motion.

### The strongest X-ray line, worked through

For 2 0 3, d = 3.0307 Å, so 2θ = 29.45° and sin θ/λ = 0.1650 per Å. Each element's sum is over its atoms in the calculated cell of 32, and holds their phases and thermal factors.

| Element | f (electrons) | Sum, real part | Imaginary part |
| --- | --- | --- | --- |
| O | 6.22 | 3.801 | 0.000 |
| Ru | 37.09 | −3.497 | 0.000 |
| Ta | 64.12 | −3.471 | 0.000 |
| Tl | 71.67 | −3.432 | 0.000 |

Adding f times each sum gives |F| = 574.6 electrons. The line's strength is |F|² times the number of equivalent reflections, 4, times the Lorentz and polarisation factor (1 + cos²2θ)/(sin²θ·cos θ) = 28.1. Neutrons have the same form without the factor 1 + cos²2θ.

### Lines

From 2θ = 3.1° to 70°, 73 distinct reflections reach 1% of the strongest for X-rays or for neutrons. Reflections that overlap are listed apart.

| h k l | d (Å) | 2θ (°) | Equivalents | X-ray F (electrons) | X-ray strength (strongest = 100) | Neutron F (fm) | Neutron strength (strongest = 100) |
| --- | --- | --- | --- | --- | --- | --- | --- |
| 0 0 2 | 8.2929 | 10.66 | 2 | 102.0 | 12.8 | 12.2 | 7.0 |
| 1 0 1 | 6.6410 | 13.32 | 4 | 9.5 | 0.1 | 17.5 | 18.5 |
| 1 0 2 | 5.4570 | 16.23 | 4 | 5.4 | 0.0 | 7.1 | 2.1 |
| 1 0 3 | 4.3956 | 20.19 | 4 | 24.1 | 0.4 | 12.3 | 4.0 |
| 0 0 4 | 4.1464 | 21.41 | 2 | 133.6 | 5.3 | 1.7 | 0.0 |
| 2 0 0 | 3.6236 | 24.55 | 2 | 173.6 | 6.7 | 1.6 | 0.0 |
| 1 0 4 | 3.5990 | 24.72 | 4 | 9.2 | 0.0 | 9.0 | 1.4 |
| 2 0 1 | 3.5401 | 25.14 | 4 | 100.1 | 4.2 | 6.0 | 0.6 |
| 2 0 2 | 3.3205 | 26.83 | 4 | 192.2 | 13.6 | 21.2 | 7.0 |
| 0 1 1 | 3.1386 | 28.41 | 4 | 128.4 | 5.4 | 6.6 | 0.6 |
| 2 0 3 | 3.0307 | 29.45 | 4 | 574.6 | 100.0 | 56.6 | 41.5 |
| 0 1 3 | 2.7672 | 32.33 | 4 | 634.6 | 99.8 | 56.6 | 34.8 |
| 0 0 6 | 2.7643 | 32.36 | 2 | 648.6 | 52.0 | 71.1 | 27.4 |
| 2 0 4 | 2.7285 | 32.80 | 4 | 188.3 | 8.5 | 15.4 | 2.5 |
| 1 1 3 | 2.5851 | 34.67 | 8 | 10.3 | 0.0 | 13.3 | 3.4 |
| 2 0 5 | 2.4468 | 36.70 | 4 | 90.6 | 1.5 | 6.3 | 0.3 |
| 2 1 0 | 2.3971 | 37.49 | 4 | 535.2 | 51.4 | 49.0 | 19.8 |
| 1 1 4 | 2.3899 | 37.61 | 8 | 52.6 | 1.0 | 53.7 | 47.5 |
| 2 1 1 | 2.3724 | 37.89 | 8 | 172.6 | 10.4 | 11.1 | 2.0 |
| 3 0 2 | 2.3193 | 38.79 | 4 | 90.8 | 1.4 | 80.1 | 49.9 |
| 2 1 2 | 2.3028 | 39.09 | 8 | 138.1 | 6.2 | 50.2 | 38.6 |
| 0 1 5 | 2.3017 | 39.10 | 4 | 27.0 | 0.1 | 74.9 | 43.0 |
| 1 0 7 | 2.2521 | 40.00 | 4 | 9.6 | 0.0 | 16.5 | 2.0 |
| 2 1 3 | 2.1992 | 41.01 | 8 | 200.8 | 11.9 | 45.7 | 29.4 |
| 2 0 6 | 2.1978 | 41.03 | 4 | 167.4 | 4.1 | 8.4 | 0.5 |
| 1 1 5 | 2.1937 | 41.11 | 8 | 53.0 | 0.8 | 42.1 | 24.8 |
| 3 0 4 | 2.0873 | 43.31 | 4 | 9.4 | 0.0 | 15.5 | 1.5 |
| 2 1 4 | 2.0752 | 43.58 | 8 | 102.1 | 2.7 | 4.5 | 0.3 |
| 0 0 8 | 2.0732 | 43.62 | 2 | 156.0 | 1.6 | 84.1 | 22.3 |
| 2 0 7 | 1.9831 | 45.71 | 4 | 150.2 | 2.6 | 45.8 | 12.2 |
| 2 1 5 | 1.9429 | 46.72 | 8 | 175.5 | 6.8 | 39.6 | 17.6 |
| 3 1 1 | 1.9144 | 47.45 | 8 | 10.4 | 0.0 | 23.2 | 5.9 |
| 0 1 7 | 1.9035 | 47.74 | 4 | 119.5 | 1.5 | 10.8 | 0.6 |
| 3 1 3 | 1.8198 | 50.08 | 8 | 46.6 | 0.4 | 47.4 | 22.4 |
| 3 0 6 | 1.8190 | 50.11 | 4 | 32.2 | 0.1 | 69.2 | 23.8 |
| 4 0 0 | 1.8118 | 50.32 | 2 | 314.6 | 4.6 | 52.3 | 6.8 |
| 2 1 6 | 1.8110 | 50.35 | 8 | 526.4 | 51.3 | 100.6 | 100.0 |
| 4 0 1 | 1.8011 | 50.64 | 4 | 304.7 | 8.5 | 57.6 | 16.2 |
| 2 0 8 | 1.7995 | 50.69 | 4 | 134.7 | 1.7 | 0.3 | 0.0 |
| 1 0 9 | 1.7860 | 51.10 | 4 | 58.7 | 0.3 | 48.2 | 11.2 |
| 4 0 3 | 1.7217 | 53.15 | 4 | 255.4 | 5.3 | 5.5 | 0.1 |
| 1 1 8 | 1.6913 | 54.19 | 8 | 12.3 | 0.0 | 12.4 | 1.3 |
| 2 1 7 | 1.6851 | 54.40 | 8 | 191.6 | 5.7 | 52.7 | 24.2 |
| 3 1 5 | 1.6664 | 55.07 | 8 | 5.8 | 0.0 | 14.0 | 1.7 |
| 2 0 9 | 1.6426 | 55.93 | 4 | 497.5 | 18.0 | 93.0 | 36.0 |
| 1 0 10 | 1.6168 | 56.91 | 4 | 39.6 | 0.1 | 39.0 | 6.2 |
| 0 2 0 | 1.5982 | 57.63 | 2 | 625.2 | 13.3 | 199.2 | 78.9 |
| 0 1 9 | 1.5965 | 57.70 | 4 | 552.8 | 20.7 | 95.0 | 35.8 |
| 4 0 5 | 1.5901 | 57.95 | 4 | 257.5 | 4.5 | 35.4 | 4.9 |
| 3 1 6 | 1.5809 | 58.32 | 8 | 14.1 | 0.0 | 11.9 | 1.1 |
| 4 1 0 | 1.5762 | 58.51 | 4 | 268.7 | 4.7 | 26.7 | 2.8 |
| 2 1 8 | 1.5681 | 58.84 | 8 | 53.0 | 0.4 | 22.5 | 3.9 |
| 1 2 1 | 1.5538 | 59.44 | 8 | 9.2 | 0.0 | 18.2 | 2.5 |
| 4 1 2 | 1.5485 | 59.66 | 8 | 292.6 | 10.8 | 82.4 | 51.2 |
| 4 1 3 | 1.5158 | 61.09 | 8 | 298.7 | 10.7 | 66.8 | 32.4 |
| 4 0 6 | 1.5153 | 61.11 | 4 | 274.2 | 4.5 | 28.8 | 3.0 |
| 2 0 10 | 1.5081 | 61.43 | 4 | 167.9 | 1.7 | 26.6 | 2.6 |
| 3 1 7 | 1.4951 | 62.02 | 8 | 37.2 | 0.2 | 48.7 | 16.8 |
| 4 1 4 | 1.4733 | 63.04 | 8 | 279.1 | 8.7 | 50.7 | 17.9 |
| 2 2 0 | 1.4623 | 63.58 | 4 | 137.7 | 1.0 | 2.6 | 0.0 |
| 2 1 9 | 1.4610 | 63.64 | 8 | 147.5 | 2.4 | 14.4 | 1.4 |
| 5 0 1 | 1.4439 | 64.48 | 4 | 6.5 | 0.0 | 19.0 | 1.2 |
| 2 2 2 | 1.4401 | 64.68 | 8 | 144.4 | 2.2 | 20.6 | 2.8 |
| 4 0 7 | 1.4392 | 64.72 | 4 | 289.9 | 4.4 | 63.3 | 13.4 |
| 5 0 2 | 1.4278 | 65.30 | 4 | 12.5 | 0.0 | 20.6 | 1.4 |
| 2 2 3 | 1.4137 | 66.04 | 8 | 438.7 | 19.4 | 54.6 | 19.4 |
| 2 0 11 | 1.3921 | 67.19 | 4 | 42.0 | 0.1 | 26.4 | 2.2 |
| 0 2 6 | 1.3836 | 67.66 | 4 | 498.2 | 11.9 | 68.2 | 14.6 |
| 0 0 12 | 1.3821 | 67.74 | 2 | 503.2 | 6.0 | 81.3 | 10.4 |
| 2 2 4 | 1.3790 | 67.92 | 8 | 145.7 | 2.0 | 14.9 | 1.4 |
| 4 1 6 | 1.3693 | 68.47 | 8 | 256.8 | 6.2 | 38.9 | 9.4 |
| 3 0 10 | 1.3673 | 68.58 | 4 | 11.3 | 0.0 | 42.2 | 5.5 |
| 2 1 10 | 1.3639 | 68.77 | 8 | 87.0 | 0.7 | 29.3 | 5.3 |

## Limits

Texture, absorption, anomalous scattering and diffuse scattering are left out. The neutron pattern is the nuclei's alone, with no magnetic lines. As relaxed in the potential, S9 has only the symmetry Pmn2_1 within the tolerance used, so tensors' entries that DFT's Pnma forbids, and small differences between its equal sites, shouldn't be trusted. No separate long-range electric term is added to the phonons, so the splitting of longitudinal from transverse optical modes is missing at Γ and rough near it.
